# Powder patterns and thermal motion: NaLi6Cr8CuO28, polymorph S64

DFT here is VASP in r²SCAN+rVV10.

The nominal charges in NaLi6Cr8CuO28 are Na +1, Li +1, Cr +6, Cu +1 and O -2.

The phonons here are calculated in the learned interatomic potential that was used for the structure search.

A powder pattern is how a laboratory would recognise the phase. The lines' places follow from the cell by Bragg's law, λ = 2d sin θ, and their strengths from the structure factor F = Σ f·exp(−2π² g·U·g)·exp(2πi g·r), summed over the atoms. Here g is the reciprocal vector of length 1/d, r an atom's place, U its tensor of mean square displacements, and f its scattering strength. For X-rays f starts at the atomic number and falls with sin θ/λ, and for neutrons it's a fixed length, which doesn't grow with the atomic number. Both come from standard tables for neutral, natural atoms. The wavelength is set to λ = 1.5406 Å (copper Kα₁) throughout.

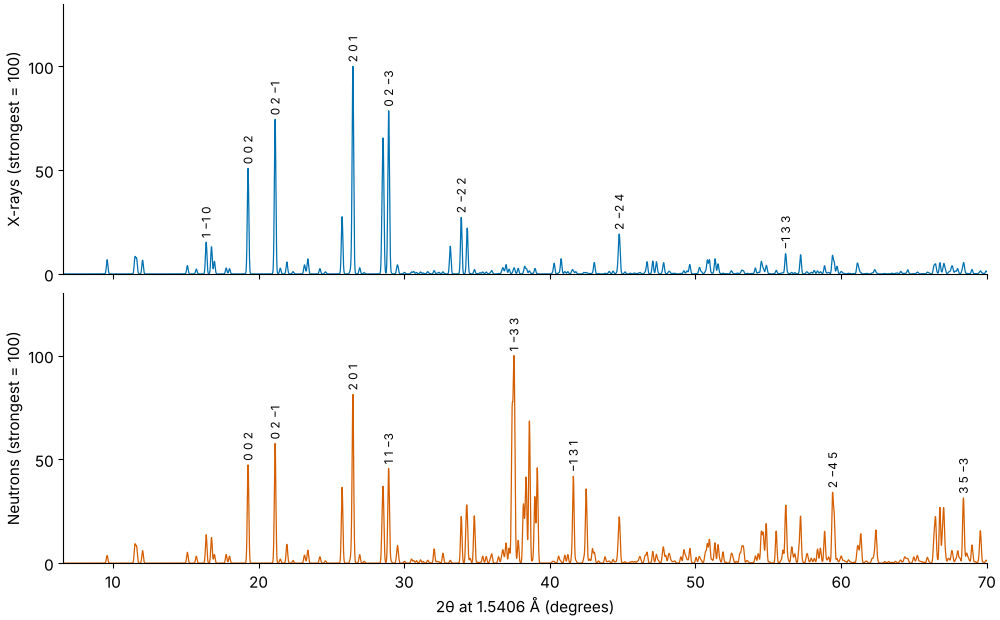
The calculated powder pattern of S64, for X-rays (top) and neutrons (bottom). Lines are given a full width of 0.12°, and some strong peaks are labelled, in the conventional cell of S64, by the reflection that adds the most at their top.

## Polymorph S64

DFT's static cell, in P1, has a = 7.359, b = 8.282 and c = 10.098 Å, with α = 113.7°, β = 91.2° and γ = 90.5°. The thermal strain comes from the learned potential's phonons in twelve strained cells. To first order it is the elastic compliance times Σ E·γ/V, where E is a mode's energy with its zero-point part, γ its Grüneisen tensor and V the volume. At 300 K that gives −0.12%, 1.42% and −0.30% along a, b and c. The cell then has a = 7.351, b = 8.401 and c = 10.068 Å, with α = 113.9°, β = 91.7° and γ = 91.1°, which is 0.8% larger in volume. The fractional coordinates are left as DFT's.

### Thermal motion

An atom of mass m has U = Σ E·e·e*/(m·ω²), averaged over the mesh's wave vectors and summed over the branches, where E is a mode's energy with its zero-point part and e the atom's part of its eigenvector. These come from the learned potential's harmonic phonons, on a mesh of 8×8×6. A finite mesh misses a little of the longest waves' motion. At 300 K the distinct sites have the following, in Å², with B = 8π²U for the mean.

| Element and Wyckoff letter | x | y | z | Least U | Middle | Greatest | Mean U | B |
| --- | --- | --- | --- | --- | --- | --- | --- | --- |
| Li a | 0.3152 | 0.5879 | 0.5287 | 0.0154 | 0.0216 | 0.0270 | 0.0214 | 1.69 |
| Li a | 0.0517 | 0.6835 | 0.0148 | 0.0168 | 0.0218 | 0.0221 | 0.0203 | 1.60 |
| Li a | 0.1944 | 0.9076 | 0.4778 | 0.0173 | 0.0215 | 0.0251 | 0.0213 | 1.68 |
| Li a | 0.9464 | 0.3136 | 0.9808 | 0.0166 | 0.0204 | 0.0232 | 0.0200 | 1.58 |
| Li a | 0.5679 | 0.1890 | 0.0190 | 0.0164 | 0.0227 | 0.0247 | 0.0213 | 1.68 |
| Li a | 0.6931 | 0.4178 | 0.4815 | 0.0152 | 0.0237 | 0.0276 | 0.0222 | 1.75 |
| O a | 0.6405 | 0.5746 | 0.8743 | 0.0119 | 0.0281 | 0.1021 | 0.0474 | 3.74 |
| O a | 0.1926 | 0.7906 | 0.8892 | 0.0126 | 0.0270 | 0.0388 | 0.0261 | 2.06 |
| O a | 0.2139 | 0.8405 | 0.6461 | 0.0111 | 0.0166 | 0.0403 | 0.0227 | 1.79 |
| O a | 0.3271 | 0.0334 | 0.3769 | 0.0128 | 0.0266 | 0.0443 | 0.0279 | 2.21 |
| O a | 0.3861 | 0.3055 | 0.7543 | 0.0137 | 0.0481 | 0.0763 | 0.0460 | 3.64 |
| O a | 0.9424 | 0.8502 | 0.3889 | 0.0106 | 0.0167 | 0.0186 | 0.0153 | 1.21 |
| O a | 0.9349 | 0.5613 | 0.1375 | 0.0095 | 0.0149 | 0.0311 | 0.0185 | 1.46 |
| O a | 0.5608 | 0.9523 | 0.8515 | 0.0101 | 0.0157 | 0.0465 | 0.0241 | 1.90 |
| O a | 0.5611 | 0.6526 | 0.6164 | 0.0119 | 0.0240 | 0.0293 | 0.0217 | 1.72 |
| O a | 0.1319 | 0.2159 | 0.2494 | 0.0145 | 0.0302 | 0.0593 | 0.0346 | 2.74 |
| O a | 0.1648 | 0.4601 | 0.6182 | 0.0121 | 0.0264 | 0.0604 | 0.0330 | 2.60 |
| O a | 0.3023 | 0.6585 | 0.3634 | 0.0105 | 0.0161 | 0.0374 | 0.0213 | 1.68 |
| O a | 0.2891 | 0.6877 | 0.1114 | 0.0111 | 0.0203 | 0.0368 | 0.0228 | 1.80 |
| O a | 0.9240 | 0.9114 | 0.1155 | 0.0117 | 0.0223 | 0.0616 | 0.0319 | 2.52 |
| O a | 0.0919 | 0.0934 | 0.8852 | 0.0122 | 0.0240 | 0.0571 | 0.0311 | 2.46 |
| O a | 0.7070 | 0.2683 | 0.8768 | 0.0107 | 0.0195 | 0.0286 | 0.0196 | 1.55 |
| O a | 0.7151 | 0.3106 | 0.6287 | 0.0101 | 0.0144 | 0.0439 | 0.0228 | 1.80 |
| O a | 0.8132 | 0.5442 | 0.3766 | 0.0111 | 0.0211 | 0.0478 | 0.0266 | 2.10 |
| O a | 0.8823 | 0.7959 | 0.7439 | 0.0185 | 0.0394 | 0.0731 | 0.0437 | 3.45 |
| O a | 0.4439 | 0.3486 | 0.4070 | 0.0118 | 0.0217 | 0.0270 | 0.0202 | 1.59 |
| O a | 0.4639 | 0.0783 | 0.1544 | 0.0113 | 0.0178 | 0.0472 | 0.0254 | 2.01 |
| O a | 0.0536 | 0.4383 | 0.8573 | 0.0105 | 0.0162 | 0.0425 | 0.0230 | 1.82 |
| O a | 0.0680 | 0.1499 | 0.6117 | 0.0122 | 0.0252 | 0.0288 | 0.0221 | 1.74 |
| O a | 0.6167 | 0.7262 | 0.2472 | 0.0139 | 0.0214 | 0.0500 | 0.0284 | 2.24 |
| O a | 0.6728 | 0.9521 | 0.6017 | 0.0098 | 0.0209 | 0.0747 | 0.0351 | 2.77 |
| O a | 0.8081 | 0.1624 | 0.3570 | 0.0089 | 0.0143 | 0.0376 | 0.0203 | 1.60 |
| O a | 0.8123 | 0.2106 | 0.1112 | 0.0100 | 0.0212 | 0.0257 | 0.0189 | 1.50 |
| O a | 0.4368 | 0.4091 | 0.1282 | 0.0125 | 0.0248 | 0.0432 | 0.0268 | 2.12 |
| Na a | 0.4757 | 0.8047 | 0.9921 | 0.0132 | 0.0164 | 0.0722 | 0.0339 | 2.68 |
| Cr a | 0.1016 | 0.8849 | 0.7930 | 0.0106 | 0.0128 | 0.0215 | 0.0150 | 1.18 |
| Cr a | 0.8335 | 0.6655 | 0.2882 | 0.0088 | 0.0094 | 0.0168 | 0.0117 | 0.92 |
| Cr a | 0.6625 | 0.8414 | 0.7027 | 0.0087 | 0.0110 | 0.0253 | 0.0150 | 1.19 |
| Cr a | 0.4053 | 0.6160 | 0.2128 | 0.0099 | 0.0111 | 0.0152 | 0.0121 | 0.95 |
| Cr a | 0.6153 | 0.3676 | 0.7844 | 0.0090 | 0.0112 | 0.0231 | 0.0145 | 1.14 |
| Cr a | 0.3470 | 0.1665 | 0.2986 | 0.0105 | 0.0118 | 0.0168 | 0.0130 | 1.03 |
| Cr a | 0.1630 | 0.3408 | 0.7093 | 0.0094 | 0.0129 | 0.0188 | 0.0137 | 1.08 |
| Cr a | 0.9145 | 0.1202 | 0.2059 | 0.0089 | 0.0106 | 0.0170 | 0.0122 | 0.96 |
| Cu a | 0.8199 | 0.0730 | 0.5102 | 0.0093 | 0.0099 | 0.0266 | 0.0153 | 1.21 |

| T (K) | Mean U of Li | Mean U of O | Mean U of Na | Mean U of Cr | Mean U of Cu |
| --- | --- | --- | --- | --- | --- |
| 0 | 0.0086 | 0.0054 | 0.0056 | 0.0021 | 0.0025 |
| 100 | 0.0108 | 0.0106 | 0.0127 | 0.0049 | 0.0056 |
| 200 | 0.0155 | 0.0186 | 0.0231 | 0.0091 | 0.0104 |
| 300 | 0.0211 | 0.0271 | 0.0339 | 0.0134 | 0.0153 |
| 400 | 0.0270 | 0.0356 | 0.0449 | 0.0177 | 0.0202 |
| 600 | 0.0394 | 0.0530 | 0.0670 | 0.0264 | 0.0302 |
| 900 | 0.0583 | 0.0791 | 0.1003 | 0.0395 | 0.0453 |

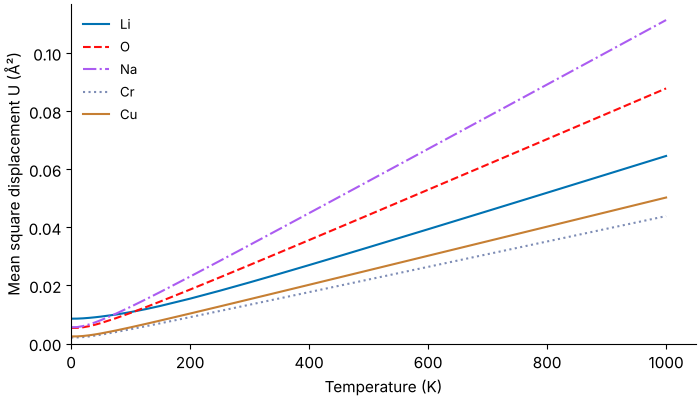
The harmonic mean square displacement along one direction in S64, averaged over directions and over each element's atoms. What remains at 0 K is zero-point motion.

### The strongest X-ray line, worked through

For 2 0 1, d = 3.3636 Å, so 2θ = 26.48° and sin θ/λ = 0.1486 per Å. Each element's sum is over its atoms in the calculated cell of 44, and holds their phases and thermal factors.

| Element | f (electrons) | Sum, real part | Imaginary part |
| --- | --- | --- | --- |
| Li | 1.91 | 3.728 | 0.137 |
| O | 6.49 | 8.583 | 0.854 |
| Na | 9.04 | 0.837 | −0.311 |
| Cr | 20.06 | 7.651 | 0.488 |
| Cu | 25.41 | 0.561 | 0.773 |

Adding f times each sum gives |F| = 240.4 electrons. The line's strength is |F|² times the number of equivalent reflections, 2, times the Lorentz and polarisation factor (1 + cos²2θ)/(sin²θ·cos θ) = 35.3. Neutrons have the same form without the factor 1 + cos²2θ.

### Lines

From 2θ = 3.1° to 70°, 273 distinct reflections reach 1% of the strongest for X-rays or for neutrons. These are the 150 strongest. Reflections that overlap are listed apart.

| h k l | d (Å) | 2θ (°) | Equivalents | X-ray F (electrons) | X-ray strength (strongest = 100) | Neutron F (fm) | Neutron strength (strongest = 100) |
| --- | --- | --- | --- | --- | --- | --- | --- |
| 0 0 1 | 9.1996 | 9.61 | 2 | 22.5 | 7.0 | 6.3 | 4.7 |
| 0 1 0 | 7.6782 | 11.52 | 2 | 28.6 | 7.9 | 11.5 | 10.9 |
| 0 1 −1 | 7.6026 | 11.63 | 2 | 27.6 | 7.2 | 10.9 | 9.7 |
| 1 0 0 | 7.3437 | 12.04 | 2 | 27.7 | 6.7 | 10.1 | 7.7 |
| 1 0 −1 | 5.8562 | 15.12 | 2 | 27.3 | 4.1 | 11.8 | 6.6 |
| 1 0 1 | 5.6292 | 15.73 | 2 | 21.5 | 2.4 | 9.7 | 4.2 |
| 1 −1 0 | 5.3985 | 16.41 | 2 | 57.7 | 15.6 | 20.7 | 17.4 |
| 1 1 −1 | 5.2825 | 16.77 | 2 | 39.1 | 6.8 | 14.7 | 8.4 |
| 1 −1 1 | 5.2814 | 16.77 | 2 | 38.1 | 6.5 | 13.7 | 7.3 |
| 1 1 0 | 5.2202 | 16.97 | 2 | 37.6 | 6.2 | 11.7 | 5.3 |
| 0 1 1 | 4.9841 | 17.78 | 2 | 27.0 | 2.9 | 12.3 | 5.3 |
| 0 1 −2 | 4.9224 | 18.01 | 2 | 25.7 | 2.5 | 11.2 | 4.2 |
| 0 0 2 | 4.5998 | 19.28 | 2 | 124.2 | 51.7 | 44.9 | 60.1 |
| 0 2 −1 | 4.1992 | 21.14 | 2 | 163.9 | 74.4 | 53.7 | 71.7 |
| 1 −1 2 | 4.0482 | 21.94 | 2 | 42.9 | 4.7 | 19.0 | 8.4 |
| 1 1 1 | 4.0426 | 21.97 | 2 | 22.8 | 1.3 | 12.4 | 3.5 |
| 0 2 0 | 3.8391 | 23.15 | 2 | 41.3 | 3.9 | 14.5 | 4.4 |
| 0 2 −2 | 3.8013 | 23.38 | 2 | 57.1 | 7.3 | 19.7 | 7.9 |
| 2 0 −1 | 3.4589 | 25.74 | 2 | 122.8 | 27.7 | 51.8 | 45.6 |
| 1 2 −2 | 3.3762 | 26.38 | 2 | 33.0 | 1.9 | 14.5 | 3.4 |
| 2 0 1 | 3.3636 | 26.48 | 2 | 240.4 | 100.0 | 78.7 | 100.0 |
| 1 2 0 | 3.3562 | 26.54 | 2 | 31.0 | 1.7 | 14.9 | 3.6 |
| 2 −1 1 | 3.3061 | 26.95 | 2 | 36.4 | 2.2 | 15.8 | 3.9 |
| −1 1 2 | 3.1291 | 28.50 | 2 | 154.8 | 35.5 | 44.3 | 27.5 |
| 0 2 1 | 3.1217 | 28.57 | 2 | 180.2 | 47.8 | 47.7 | 31.8 |
| 1 1 −3 | 3.0859 | 28.91 | 2 | 166.1 | 39.6 | 49.3 | 33.2 |
| 0 2 −3 | 3.0812 | 28.95 | 2 | 183.8 | 48.4 | 47.5 | 30.7 |
| 1 1 2 | 3.0246 | 29.51 | 2 | 44.3 | 2.7 | 21.8 | 6.3 |
| 1 −1 3 | 3.0175 | 29.58 | 2 | 33.6 | 1.5 | 17.7 | 4.1 |
| 2 −2 1 | 2.7895 | 32.06 | 2 | 21.4 | 0.5 | 23.8 | 6.4 |
| 2 2 −1 | 2.7395 | 32.66 | 2 | 30.8 | 1.0 | 23.6 | 6.1 |
| 2 −2 0 | 2.6992 | 33.16 | 2 | 112.7 | 13.6 | 12.8 | 1.7 |
| 2 2 −2 | 2.6413 | 33.91 | 2 | 98.8 | 9.9 | 18.6 | 3.5 |
| 2 −2 2 | 2.6407 | 33.92 | 2 | 132.5 | 17.9 | 49.7 | 25.0 |
| 1 −3 1 | 2.6152 | 34.26 | 2 | 26.3 | 0.7 | 48.0 | 22.9 |
| 2 2 0 | 2.6101 | 34.33 | 2 | 149.6 | 22.2 | 47.3 | 22.1 |
| 1 −3 2 | 2.5956 | 34.53 | 2 | 14.0 | 0.2 | 17.3 | 2.9 |
| 1 3 −2 | 2.5753 | 34.81 | 2 | 25.6 | 0.6 | 49.3 | 23.5 |
| 1 3 −1 | 2.5737 | 34.83 | 2 | 40.6 | 1.6 | 24.8 | 5.9 |
| 0 3 −3 | 2.5342 | 35.39 | 2 | 32.8 | 1.0 | 21.4 | 4.3 |
| 0 1 3 | 2.5179 | 35.63 | 2 | 32.3 | 1.0 | 20.7 | 4.0 |
| 0 2 2 | 2.4921 | 36.01 | 2 | 42.8 | 1.6 | 24.6 | 5.5 |
| 0 2 −4 | 2.4612 | 36.48 | 2 | 16.2 | 0.2 | 21.0 | 3.9 |
| 1 −3 0 | 2.4425 | 36.77 | 2 | 53.9 | 2.5 | 25.6 | 5.7 |
| −2 2 1 | 2.4281 | 36.99 | 2 | 73.3 | 4.5 | 37.6 | 12.2 |
| −1 1 3 | 2.4148 | 37.20 | 2 | 53.3 | 2.4 | 32.8 | 9.2 |
| 2 0 −3 | 2.4021 | 37.41 | 2 | 19.3 | 0.3 | 100.8 | 86.0 |
| 1 3 −3 | 2.3957 | 37.51 | 2 | 31.4 | 0.8 | 30.4 | 7.8 |
| 1 −3 3 | 2.3954 | 37.52 | 2 | 34.4 | 1.0 | 89.4 | 67.3 |
| 1 3 0 | 2.3920 | 37.57 | 2 | 27.1 | 0.6 | 86.9 | 63.3 |
| −1 2 2 | 2.3920 | 37.57 | 2 | 33.0 | 0.9 | 19.9 | 3.3 |
| 1 1 −4 | 2.3902 | 37.60 | 2 | 22.7 | 0.4 | 25.4 | 5.4 |
| 2 2 −3 | 2.3765 | 37.83 | 2 | 58.2 | 2.7 | 41.0 | 13.9 |
| 3 −1 0 | 2.3553 | 38.18 | 2 | 16.7 | 0.2 | 63.6 | 33.0 |
| 1 1 3 | 2.3500 | 38.27 | 2 | 65.8 | 3.4 | 38.3 | 11.9 |
| 2 −2 3 | 2.3445 | 38.36 | 2 | 13.6 | 0.1 | 68.0 | 37.4 |
| 1 −1 4 | 2.3424 | 38.40 | 2 | 51.9 | 2.1 | 43.5 | 15.2 |
| 2 2 1 | 2.3315 | 38.58 | 2 | 33.9 | 0.9 | 73.4 | 43.1 |
| 3 1 −1 | 2.3302 | 38.61 | 2 | 22.8 | 0.4 | 57.1 | 26.1 |
| 3 −1 1 | 2.3300 | 38.61 | 2 | 12.4 | 0.1 | 49.7 | 19.8 |
| 3 1 0 | 2.3099 | 38.96 | 2 | 30.5 | 0.7 | 65.6 | 33.8 |
| 2 0 3 | 2.3081 | 38.99 | 2 | 52.8 | 2.1 | 31.7 | 7.9 |
| 0 0 4 | 2.2999 | 39.14 | 2 | 11.0 | 0.1 | 86.4 | 58.1 |
| −3 1 1 | 2.2363 | 40.30 | 2 | 85.5 | 5.1 | 10.6 | 0.8 |
| 3 1 −2 | 2.2112 | 40.78 | 2 | 103.9 | 7.3 | 6.1 | 0.3 |
| 3 0 −2 | 2.1982 | 41.03 | 2 | 40.3 | 1.1 | 26.0 | 4.9 |
| 2 3 −1 | 2.1876 | 41.23 | 2 | 41.3 | 1.1 | 27.1 | 5.2 |
| 3 −1 2 | 2.1730 | 41.52 | 2 | 50.8 | 1.7 | 25.6 | 4.6 |
| −1 3 1 | 2.1684 | 41.62 | 2 | 42.9 | 1.2 | 86.4 | 52.2 |
| 1 3 −4 | 2.1257 | 42.49 | 2 | 31.4 | 0.6 | 81.7 | 44.9 |
| −2 2 2 | 2.1053 | 42.92 | 2 | 23.8 | 0.3 | 36.2 | 8.7 |
| 0 4 −2 | 2.0996 | 43.05 | 2 | 86.3 | 4.5 | 21.0 | 2.9 |
| 2 2 −4 | 2.0654 | 43.80 | 2 | 23.8 | 0.3 | 23.4 | 3.5 |
| 2 −2 4 | 2.0241 | 44.74 | 2 | 155.8 | 13.4 | 55.3 | 18.8 |
| 2 2 2 | 2.0213 | 44.80 | 2 | 137.4 | 10.4 | 50.2 | 15.4 |
| 3 −1 3 | 1.9500 | 46.53 | 2 | 35.1 | 0.6 | 24.5 | 3.5 |
| −1 1 4 | 1.9445 | 46.67 | 2 | 108.9 | 5.9 | 32.0 | 5.9 |
| 1 1 −5 | 1.9291 | 47.07 | 2 | 110.1 | 6.0 | 33.4 | 6.3 |
| 0 4 0 | 1.9195 | 47.32 | 2 | 110.4 | 5.9 | 30.8 | 5.3 |
| 1 1 4 | 1.9019 | 47.78 | 2 | 11.4 | 0.1 | 29.7 | 4.8 |
| 0 4 −4 | 1.9007 | 47.82 | 2 | 105.4 | 5.3 | 28.4 | 4.4 |
| 1 −1 5 | 1.8955 | 47.96 | 2 | 13.8 | 0.1 | 29.3 | 4.7 |
| −1 3 2 | 1.8853 | 48.23 | 2 | 43.0 | 0.9 | 26.0 | 3.6 |
| 3 −3 1 | 1.8576 | 49.00 | 2 | 25.3 | 0.3 | 27.1 | 3.9 |
| 1 3 −5 | 1.8505 | 49.20 | 2 | 59.6 | 1.6 | 38.9 | 7.9 |
| 1 3 2 | 1.8465 | 49.31 | 2 | 13.7 | 0.1 | 28.2 | 4.1 |
| 4 0 0 | 1.8359 | 49.61 | 2 | 89.6 | 3.5 | 33.8 | 5.9 |
| 3 3 −2 | 1.8213 | 50.04 | 2 | 22.7 | 0.2 | 26.4 | 3.5 |
| 3 −3 0 | 1.7995 | 50.69 | 2 | 42.8 | 0.8 | 32.6 | 5.3 |
| −3 1 3 | 1.7953 | 50.82 | 2 | 127.1 | 6.7 | 48.0 | 11.4 |
| 2 −4 3 | 1.7907 | 50.96 | 2 | 129.3 | 6.9 | 53.9 | 14.3 |
| 3 1 −4 | 1.7784 | 51.33 | 2 | 112.6 | 5.1 | 48.9 | 11.6 |
| 2 4 −1 | 1.7716 | 51.55 | 2 | 110.1 | 4.8 | 47.1 | 10.7 |
| 3 3 −3 | 1.7608 | 51.88 | 2 | 31.0 | 0.4 | 37.2 | 6.6 |
| 0 4 1 | 1.7431 | 52.45 | 2 | 62.4 | 1.5 | 30.7 | 4.4 |
| 3 3 0 | 1.7401 | 52.55 | 2 | 24.6 | 0.2 | 26.5 | 3.3 |
| 2 −4 0 | 1.7251 | 53.04 | 2 | 16.2 | 0.1 | 34.5 | 5.5 |
| 0 4 −5 | 1.7220 | 53.15 | 2 | 49.5 | 0.9 | 27.6 | 3.5 |
| 3 −1 4 | 1.7205 | 53.19 | 2 | 50.6 | 1.0 | 36.7 | 6.2 |
| 3 1 3 | 1.7175 | 53.29 | 2 | 53.6 | 1.1 | 40.8 | 7.6 |
| 2 4 −4 | 1.6881 | 54.30 | 2 | 24.1 | 0.2 | 29.0 | 3.7 |
| 4 0 2 | 1.6818 | 54.52 | 2 | 126.4 | 5.6 | 62.4 | 17.2 |
| 4 −2 0 | 1.6784 | 54.64 | 2 | 71.9 | 1.8 | 52.7 | 12.2 |
| 0 2 −6 | 1.6772 | 54.68 | 2 | 43.3 | 0.7 | 32.1 | 4.5 |
| 2 0 −5 | 1.6723 | 54.85 | 2 | 93.5 | 3.0 | 72.5 | 23.0 |
| 4 2 −2 | 1.6534 | 55.54 | 2 | 67.9 | 1.6 | 60.9 | 15.9 |
| 4 −2 2 | 1.6531 | 55.55 | 2 | 25.2 | 0.2 | 29.4 | 3.7 |
| 1 −5 2 | 1.6406 | 56.01 | 2 | 30.2 | 0.3 | 40.4 | 6.9 |
| −1 3 3 | 1.6359 | 56.18 | 2 | 161.5 | 8.6 | 74.2 | 23.2 |
| 4 2 0 | 1.6350 | 56.21 | 2 | 50.7 | 0.8 | 43.2 | 7.8 |
| 1 −5 3 | 1.6343 | 56.24 | 2 | 43.3 | 0.6 | 35.4 | 5.3 |
| 1 5 −2 | 1.6251 | 56.59 | 2 | 27.8 | 0.2 | 32.2 | 4.3 |
| 1 5 −3 | 1.6240 | 56.63 | 2 | 24.4 | 0.2 | 33.9 | 4.8 |
| 2 0 5 | 1.6189 | 56.83 | 2 | 41.1 | 0.5 | 34.9 | 5.0 |
| −4 2 1 | 1.6117 | 57.10 | 2 | 22.8 | 0.2 | 43.7 | 7.8 |
| 1 3 −6 | 1.6088 | 57.21 | 2 | 169.6 | 9.1 | 80.7 | 26.6 |
| −2 4 1 | 1.5985 | 57.62 | 2 | 49.9 | 0.8 | 28.6 | 3.3 |
| 1 −5 1 | 1.5966 | 57.69 | 2 | 36.3 | 0.4 | 31.3 | 4.0 |
| −3 1 4 | 1.5795 | 58.38 | 2 | 67.0 | 1.4 | 44.4 | 7.8 |
| 1 5 −4 | 1.5747 | 58.57 | 2 | 58.5 | 1.0 | 47.7 | 9.0 |
| 4 −2 3 | 1.5677 | 58.86 | 2 | 113.4 | 3.8 | 65.9 | 17.0 |
| 3 1 −5 | 1.5666 | 58.90 | 2 | 33.2 | 0.3 | 29.6 | 3.4 |
| 4 2 1 | 1.5549 | 59.39 | 2 | 132.3 | 5.1 | 67.0 | 17.3 |
| 2 −4 5 | 1.5544 | 59.41 | 2 | 114.1 | 3.8 | 78.9 | 24.1 |
| 2 4 1 | 1.5519 | 59.52 | 2 | 138.9 | 5.6 | 84.9 | 27.8 |
| −3 3 2 | 1.5472 | 59.72 | 2 | 111.5 | 3.6 | 25.2 | 2.4 |
| 0 4 −6 | 1.5406 | 60.00 | 2 | 60.1 | 1.0 | 30.6 | 3.6 |
| 3 3 −5 | 1.5153 | 61.11 | 2 | 128.6 | 4.5 | 36.1 | 4.8 |
| −4 2 2 | 1.5100 | 61.34 | 2 | 36.0 | 0.3 | 66.1 | 16.1 |
| 1 −5 5 | 1.4889 | 62.31 | 2 | 49.5 | 0.6 | 28.8 | 3.0 |
| 4 2 −4 | 1.4872 | 62.39 | 2 | 27.4 | 0.2 | 69.7 | 17.4 |
| 0 2 5 | 1.4464 | 64.36 | 2 | 20.0 | 0.1 | 30.3 | 3.2 |
| −1 3 4 | 1.4291 | 65.23 | 2 | 61.3 | 0.9 | 36.2 | 4.4 |
| 4 0 4 | 1.4073 | 66.37 | 2 | 116.8 | 3.1 | 64.3 | 13.6 |
| 1 3 4 | 1.4053 | 66.48 | 2 | 138.6 | 4.3 | 88.4 | 25.6 |
| 0 6 −3 | 1.3997 | 66.78 | 2 | 146.5 | 4.8 | 100.4 | 32.8 |
| 3 −5 2 | 1.3965 | 66.95 | 2 | 55.3 | 0.7 | 69.5 | 15.7 |
| 1 −3 7 | 1.3948 | 67.04 | 2 | 137.5 | 4.2 | 90.6 | 26.6 |
| −1 1 6 | 1.3850 | 67.59 | 2 | 109.4 | 2.6 | 43.9 | 6.2 |
| 3 1 −6 | 1.3837 | 67.66 | 2 | 104.6 | 2.4 | 32.0 | 3.3 |
| 1 1 −7 | 1.3776 | 68.00 | 2 | 108.6 | 2.5 | 43.0 | 5.9 |
| 0 4 −7 | 1.3749 | 68.15 | 2 | 23.3 | 0.1 | 30.7 | 3.0 |
| 4 −4 3 | 1.3710 | 68.37 | 2 | 85.1 | 1.5 | 55.0 | 9.5 |
| 3 5 −3 | 1.3708 | 68.38 | 2 | 51.4 | 0.6 | 73.8 | 17.2 |
| −5 1 2 | 1.3700 | 68.42 | 2 | 117.7 | 2.9 | 66.5 | 13.9 |
| −2 2 5 | 1.3666 | 68.62 | 2 | 29.7 | 0.2 | 42.5 | 5.7 |
| 5 1 −3 | 1.3603 | 68.98 | 2 | 100.1 | 2.1 | 58.0 | 10.5 |
| 4 4 −1 | 1.3505 | 69.55 | 2 | 68.7 | 1.0 | 52.6 | 8.5 |
| 2 2 −7 | 1.3505 | 69.55 | 2 | 33.1 | 0.2 | 50.0 | 7.7 |
| 4 −4 0 | 1.3496 | 69.61 | 2 | 8.9 | 0.0 | 32.2 | 3.2 |

## Limits

As a test, six supercells were drawn from the harmonic phonons' own distribution of displacements, with zero-point motion. This is the rms force that the harmonic constants miss in them, as a share of the whole, at the first of 100, 300 and 600 K where it passes 40%. The test's supercell is smaller than the phonons', and has harmonic constants of its own. A large share need not shift an element's mean frequency much.

| T (K) | All atoms of S64 | Li | O | Na | Cr | Cu |
| --- | --- | --- | --- | --- | --- | --- |
| 300 | 38% | 51% | 43% | 69% | 28% | 47% |
| 600 | 55% | 66% | 64% | 73% | 39% | 73% |

Texture, absorption, anomalous scattering and diffuse scattering are left out. The peaks' angles have no error bar, since the learned potential's relaxed structure is too far from DFT's for their lines to be compared. For these phonons DFT's structure of S64 was relaxed afresh in the learned potential, which changed it by 2.9% in volume and up to 0.31 Å in an atom's place. Only the thermal motion and expansion come from the result, which can differ from the search's structure too. In S64 55% of the rms force at 600 K isn't harmonic, so its values at that temperature and above are rough. For Na in S64 69% of the rms force isn't harmonic at 300 K, so that element's motion is rough from there. No separate long-range electric term is added to the phonons, so the splitting of longitudinal from transverse optical modes is missing at Γ and rough near it.
